# The search for the structures of Li2Pb3XeO9

The nominal charges in Li2Pb3XeO9 are Li +1, Pb +4, Xe +4 and O -2. A search relaxed 34841 starts, in cells of up to 60 atoms, and found 3784 distinct states, numbered from the lowest. These energies come from a learned interatomic potential, not from DFT, and are for static structures at zero pressure. They are in meV per atom above the lowest state. A structure is given by its space group, its conventional cell in Å and degrees, and one atom of each site, with its Wyckoff position and fractional coordinates. Wave vectors and meshes refer to the primitive cell that was calculated, which isn't always the one printed. An atom's neighbours are those within 1.2 times the distance of its nearest, with each distance scaled by the two atoms' covalent radii, and any within the sum of those radii.

## The course of the search

Of the states, 137 lie within 5 meV/atom of the lowest, 199 within 10, 570 within 25, 1261 within 50 and 2168 within 100. After the first search, 3 more lineages each began from starts of their own, and then all were merged. Before the merger the first search ended at +9.9 meV/atom, and the others at +10.2, +7.6 and +0.4. No start reached the lowest state directly: it came from changing or reordering another, so a lower state may well exist. Within 50 meV/atom of it, starts reached 1261 states, 897 of them only once and 80 twice. By the Chao1 estimate about 4961 more in that range were missed.

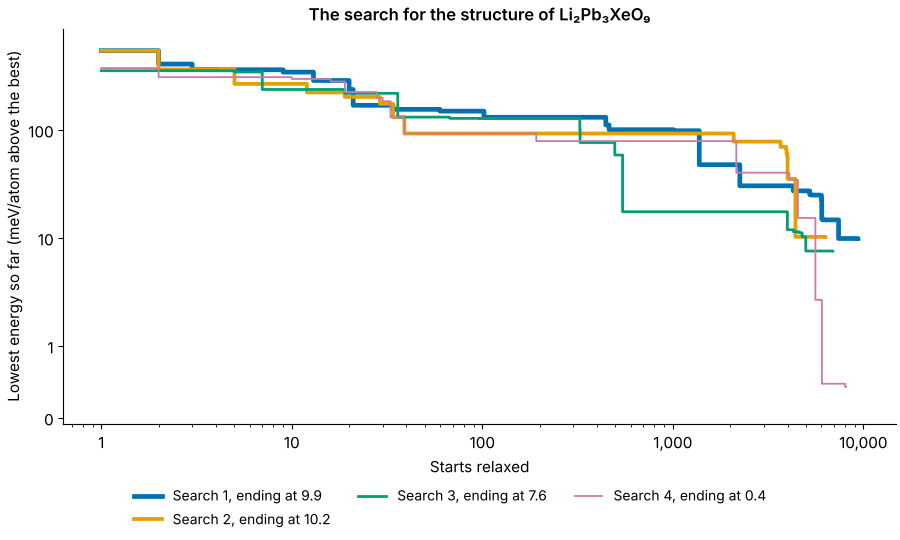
The lowest energy against the number of starts in 4 independent searches, which ended at 9.9, 10.2, 7.6 and 0.4 meV/atom above the lowest state. They were then merged, and 3,960 more starts, not shown, lowered it by 0.4 meV/atom. The energy axis is linear up to 1 meV/atom and logarithmic above.

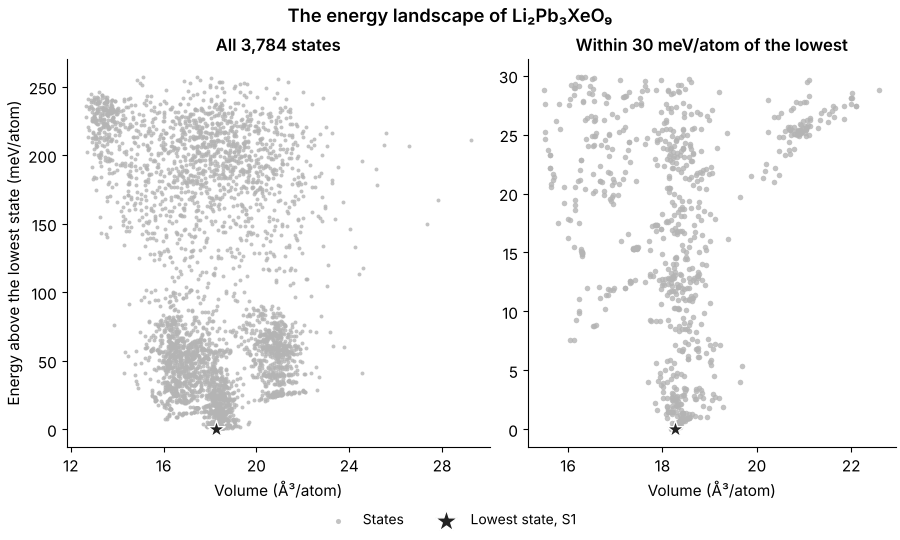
The energy and volume of the 3,784 states that the search relaxed fully, of which 748 lie within 30 meV/atom of the lowest. The lowest, S1, has space group P1 and 18.27 Å³/atom. Only the lower starts were followed to the end, so high states are under-counted.

## The low-lying structures

S1, with 60 atoms in the cell that was calculated:
P1; a 6.560, b 10.054, c 16.687, α 94.5, β 92.6, γ 90.1
Li 0.189 0.671 0.336
Li 0.701 0.744 0.469
Li 0.379 0.066 0.093
Li 0.701 0.239 0.454
Li 0.206 0.755 0.506
Li 0.921 0.472 0.188
Li 0.921 0.125 0.112
Li 0.208 0.259 0.500
Pb 0.702 0.697 0.269
Pb 0.956 0.964 0.415
Pb 0.159 0.816 0.134
Pb 0.674 0.187 0.248
Pb 0.948 0.456 0.400
Pb 0.723 0.455 0.577
Pb 0.712 0.955 0.588
Pb 0.436 0.962 0.413
Pb 0.661 0.856 0.110
Pb 0.168 0.169 0.261
Pb 0.440 0.456 0.406
Pb 0.386 0.491 0.181
Xe 0.259 0.563 0.927
Xe 0.235 0.638 0.680
Xe 0.742 0.341 0.804
Xe 0.225 0.155 0.683
O 0.656 0.068 0.135
O 0.890 0.822 0.208
O 0.913 0.091 0.317
O 0.690 0.834 0.369
O 0.703 0.563 0.464
O 0.938 0.844 0.516
O 0.757 0.728 0.867
O 0.742 0.737 0.795
O 0.917 0.823 0.044
O 0.671 0.556 0.160
O 0.929 0.277 0.198
O 0.943 0.571 0.300
O 0.681 0.336 0.351
O 0.700 0.064 0.473
O 0.939 0.343 0.502
O 0.668 0.351 0.017
O 0.846 0.383 0.021
O 0.710 0.034 0.933
O 0.154 0.038 0.155
O 0.456 0.794 0.200
O 0.444 0.088 0.308
O 0.188 0.850 0.360
O 0.201 0.583 0.443
O 0.475 0.842 0.515
O 0.161 0.905 0.866
O 0.338 0.902 0.848
O 0.379 0.869 0.048
O 0.135 0.583 0.139
O 0.400 0.287 0.194
O 0.438 0.578 0.303
O 0.192 0.332 0.353
O 0.205 0.083 0.463
O 0.479 0.343 0.507
O 0.278 0.201 0.994
O 0.290 0.198 0.922
O 0.865 0.087 0.961
Li has 3 or 4 O at 1.81–2.06 Å; Pb has 3 to 6 O at 2.01–2.36 Å; O–O contacts of 1.20–1.21 Å.
Volume 18.27 Å³/atom. Energy 0.0 meV/atom.
By those neighbours, the Li polyhedra share corners with one another and form chains; the Pb polyhedra share corners and edges with one another and form sheets; no two Xe share an anion. All the bonds between cations and anions together form isolated groups and sheets.

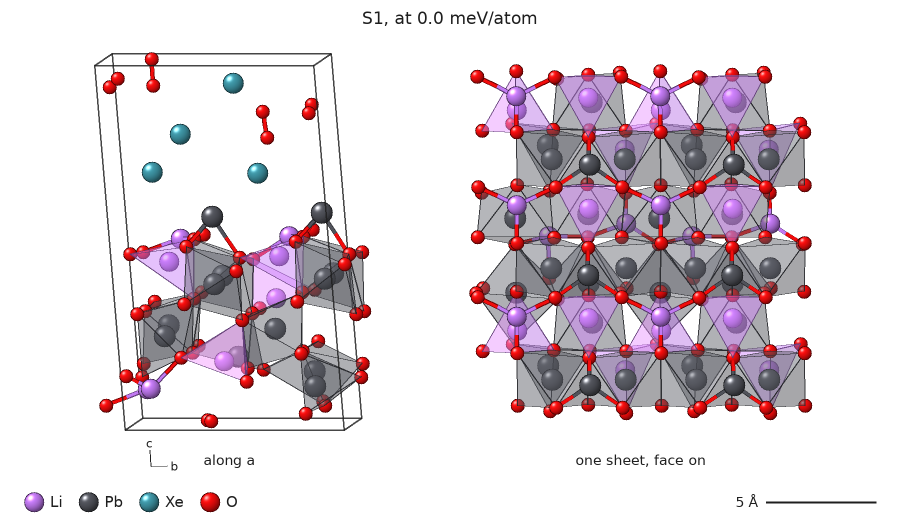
S1, at 0.0 meV/atom, seen along a (left) and as one sheet, face on (right), with its conventional cell outlined. Polyhedra are drawn round Li and Pb where four to nine neighbours enclose it.

S2, with 60 atoms in the cell that was calculated:
P1; a 6.562, b 10.046, c 16.708, α 93.3, β 97.0, γ 90.2
Li 0.378 0.667 0.518
Li 0.866 0.658 0.480
Li 0.472 0.995 0.104
Li 0.863 0.153 0.466
Li 0.030 0.395 0.198
Li 0.328 0.589 0.347
Li 0.016 0.054 0.123
Li 0.378 0.172 0.511
Pb 0.828 0.618 0.279
Pb 0.110 0.880 0.426
Pb 0.258 0.742 0.144
Pb 0.796 0.109 0.260
Pb 0.099 0.372 0.411
Pb 0.910 0.366 0.589
Pb 0.899 0.864 0.600
Pb 0.590 0.878 0.424
Pb 0.755 0.783 0.120
Pb 0.292 0.090 0.272
Pb 0.592 0.373 0.417
Pb 0.493 0.415 0.192
Xe 0.988 0.669 0.838
Xe 0.429 0.061 0.694
Xe 0.444 0.541 0.693
Xe 0.967 0.241 0.814
O 0.756 0.994 0.146
O 0.005 0.745 0.218
O 0.048 0.010 0.328
O 0.836 0.752 0.380
O 0.868 0.478 0.475
O 0.111 0.756 0.528
O 0.624 0.912 0.910
O 0.496 0.841 0.870
O 0.997 0.752 0.053
O 0.775 0.479 0.170
O 0.041 0.200 0.209
O 0.075 0.491 0.311
O 0.823 0.254 0.362
O 0.865 0.977 0.485
O 0.110 0.256 0.514
O 0.415 0.501 0.978
O 0.490 0.532 0.920
O 0.142 0.975 0.951
O 0.257 0.963 0.165
O 0.569 0.717 0.210
O 0.577 0.007 0.319
O 0.331 0.768 0.371
O 0.360 0.498 0.455
O 0.649 0.754 0.527
O 0.499 0.204 0.940
O 0.488 0.190 0.011
O 0.460 0.799 0.058
O 0.235 0.509 0.149
O 0.511 0.210 0.204
O 0.571 0.497 0.313
O 0.334 0.250 0.365
O 0.369 0.997 0.474
O 0.652 0.256 0.519
O 0.953 0.330 0.024
O 0.910 0.438 0.999
O 0.028 0.040 0.988
Li has 3 or 4 O at 1.81–2.25 Å; Pb has 3 to 6 O at 2.02–2.35 Å; O–O contacts of 1.21 Å.
Volume 18.19 Å³/atom. Energy 0.0 meV/atom.
By those neighbours, the Li polyhedra share corners with one another and form chains; the Pb polyhedra share corners and edges with one another and form sheets; no two Xe share an anion. All the bonds between cations and anions together form isolated groups and sheets.

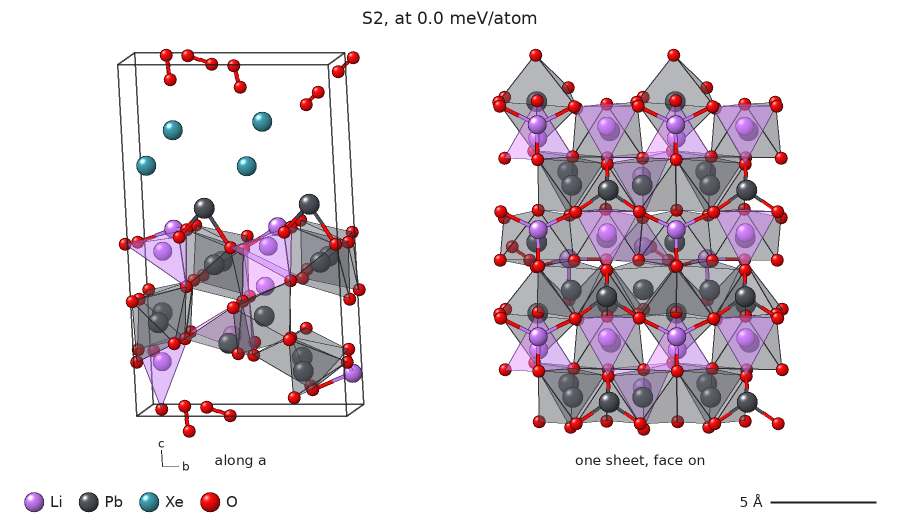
S2, at 0.0 meV/atom, seen along a (left) and as one sheet, face on (right), with its conventional cell outlined. Polyhedra are drawn round Li and Pb where four to nine neighbours enclose it.

S3, with 60 atoms in the cell that was calculated:
P1; a 6.560, b 10.055, c 16.740, α 95.4, β 91.8, γ 90.2
Li 0.190 0.672 0.341
Li 0.698 0.748 0.473
Li 0.388 0.062 0.098
Li 0.699 0.243 0.457
Li 0.201 0.760 0.511
Li 0.927 0.469 0.193
Li 0.932 0.121 0.117
Li 0.203 0.264 0.502
Pb 0.706 0.696 0.273
Pb 0.955 0.967 0.419
Pb 0.168 0.813 0.139
Pb 0.679 0.186 0.253
Pb 0.947 0.459 0.404
Pb 0.716 0.460 0.581
Pb 0.704 0.962 0.591
Pb 0.435 0.965 0.417
Pb 0.671 0.853 0.115
Pb 0.173 0.168 0.266
Pb 0.439 0.459 0.410
Pb 0.392 0.488 0.186
Xe 0.236 0.562 0.930
Xe 0.223 0.638 0.683
Xe 0.727 0.353 0.811
Xe 0.215 0.182 0.683
O 0.665 0.066 0.139
O 0.896 0.820 0.212
O 0.915 0.092 0.321
O 0.691 0.836 0.373
O 0.700 0.567 0.468
O 0.933 0.849 0.520
O 0.748 0.743 0.872
O 0.700 0.747 0.802
O 0.930 0.821 0.049
O 0.678 0.551 0.165
O 0.936 0.274 0.203
O 0.946 0.572 0.305
O 0.682 0.338 0.355
O 0.696 0.068 0.477
O 0.934 0.348 0.505
O 0.617 0.333 0.021
O 0.800 0.333 0.026
O 0.615 0.042 0.930
O 0.162 0.034 0.161
O 0.463 0.791 0.204
O 0.448 0.089 0.313
O 0.189 0.852 0.363
O 0.198 0.587 0.447
O 0.471 0.847 0.519
O 0.125 0.930 0.822
O 0.193 0.903 0.886
O 0.390 0.864 0.053
O 0.143 0.579 0.143
O 0.406 0.284 0.198
O 0.441 0.578 0.307
O 0.193 0.334 0.358
O 0.202 0.086 0.466
O 0.475 0.347 0.510
O 0.209 0.191 0.004
O 0.208 0.203 0.933
O 0.797 0.056 0.939
Li has 3 or 4 O at 1.81–2.07 Å; Pb has 3 to 6 O at 2.02–2.36 Å; O–O contacts of 1.20–1.21 Å.
Volume 18.31 Å³/atom. Energy +0.1 meV/atom.
By those neighbours, the Li polyhedra share corners with one another and form chains; the Pb polyhedra share corners and edges with one another and form sheets; no two Xe share an anion. All the bonds between cations and anions together form isolated groups and sheets.

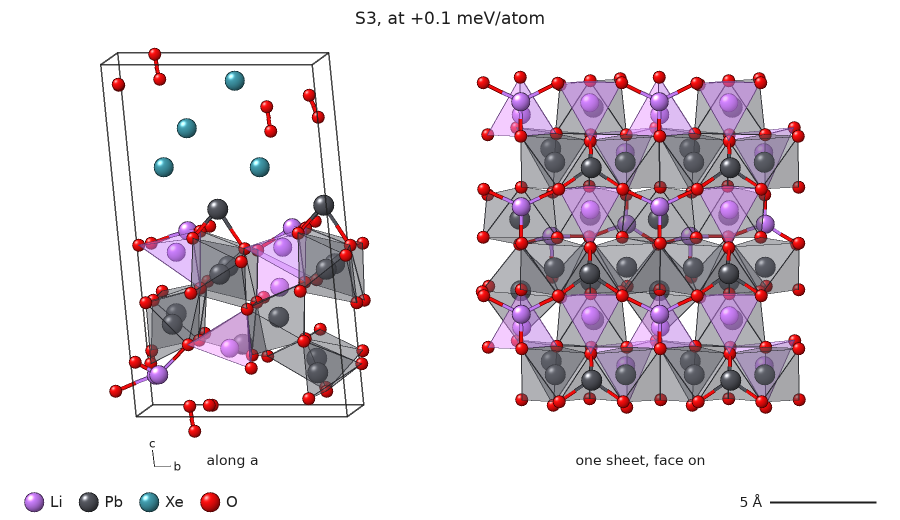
S3, at +0.1 meV/atom, seen along a (left) and as one sheet, face on (right), with its conventional cell outlined. Polyhedra are drawn round Li and Pb where four to nine neighbours enclose it.

S4, with 60 atoms in the cell that was calculated:
P1; a 6.560, b 10.044, c 16.686, α 92.6, β 95.2, γ 90.2
Li 0.357 0.662 0.516
Li 0.850 0.653 0.479
Li 0.485 0.998 0.103
Li 0.848 0.149 0.464
Li 0.037 0.396 0.197
Li 0.323 0.587 0.346
Li 0.027 0.057 0.122
Li 0.361 0.167 0.509
Pb 0.829 0.618 0.279
Pb 0.098 0.877 0.425
Pb 0.268 0.744 0.143
Pb 0.797 0.109 0.258
Pb 0.089 0.369 0.409
Pb 0.888 0.359 0.587
Pb 0.870 0.857 0.598
Pb 0.577 0.874 0.422
Pb 0.767 0.786 0.120
Pb 0.292 0.090 0.270
Pb 0.582 0.370 0.416
Pb 0.502 0.417 0.191
Xe 0.971 0.669 0.835
Xe 0.374 0.056 0.692
Xe 0.423 0.533 0.692
Xe 0.886 0.232 0.812
O 0.766 0.997 0.145
O 0.010 0.747 0.217
O 0.044 0.009 0.327
O 0.828 0.749 0.379
O 0.853 0.473 0.474
O 0.090 0.751 0.527
O 0.608 0.927 0.903
O 0.492 0.844 0.870
O 0.014 0.754 0.053
O 0.784 0.482 0.169
O 0.045 0.202 0.208
O 0.073 0.490 0.310
O 0.816 0.252 0.361
O 0.847 0.973 0.483
O 0.092 0.250 0.511
O 0.547 0.506 0.989
O 0.473 0.529 0.922
O 0.131 0.971 0.945
O 0.265 0.965 0.164
O 0.574 0.718 0.209
O 0.573 0.006 0.318
O 0.323 0.765 0.370
O 0.346 0.494 0.453
O 0.628 0.748 0.524
O 0.429 0.212 0.941
O 0.469 0.189 0.011
O 0.477 0.803 0.057
O 0.247 0.511 0.148
O 0.517 0.212 0.204
O 0.569 0.497 0.313
O 0.328 0.248 0.363
O 0.353 0.992 0.473
O 0.633 0.251 0.518
O 0.981 0.333 0.024
O 0.014 0.435 0.992
O 0.025 0.038 0.986
Li has 3 or 4 O at 1.81–2.26 Å; Pb has 3 to 6 O at 2.01–2.35 Å; O–O contacts of 1.21 Å.
Volume 18.23 Å³/atom. Energy +0.2 meV/atom.
By those neighbours, the Li polyhedra share corners with one another and form chains; the Pb polyhedra share corners and edges with one another and form sheets; no two Xe share an anion. All the bonds between cations and anions together form isolated groups and sheets.

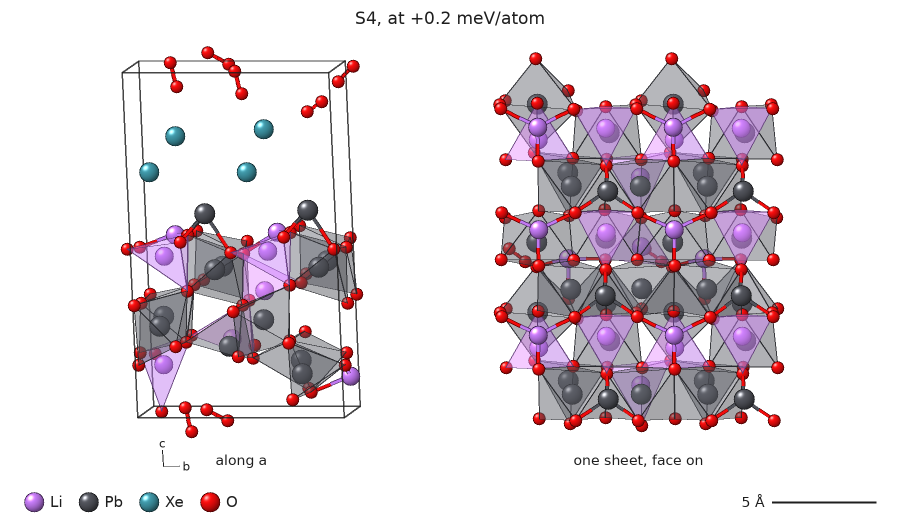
S4, at +0.2 meV/atom, seen along a (left) and as one sheet, face on (right), with its conventional cell outlined. Polyhedra are drawn round Li and Pb where four to nine neighbours enclose it.

S5, with 60 atoms in the cell that was calculated:
P1; a 6.560, b 10.049, c 16.731, α 93.5, β 97.1, γ 90.2
Li 0.393 0.667 0.516
Li 0.880 0.658 0.478
Li 0.484 0.991 0.102
Li 0.877 0.153 0.464
Li 0.043 0.393 0.197
Li 0.342 0.588 0.346
Li 0.030 0.051 0.121
Li 0.391 0.172 0.509
Pb 0.841 0.616 0.278
Pb 0.124 0.879 0.424
Pb 0.271 0.740 0.142
Pb 0.809 0.107 0.258
Pb 0.113 0.372 0.410
Pb 0.922 0.366 0.587
Pb 0.917 0.865 0.598
Pb 0.604 0.878 0.423
Pb 0.769 0.781 0.119
Pb 0.306 0.089 0.270
Pb 0.606 0.371 0.415
Pb 0.506 0.413 0.190
Xe 0.972 0.671 0.839
Xe 0.465 0.067 0.692
Xe 0.444 0.544 0.691
Xe 0.020 0.247 0.814
O 0.769 0.992 0.144
O 0.018 0.743 0.216
O 0.061 0.009 0.326
O 0.849 0.751 0.378
O 0.880 0.477 0.473
O 0.126 0.756 0.525
O 0.379 0.924 0.890
O 0.483 0.834 0.867
O 0.011 0.750 0.052
O 0.788 0.477 0.169
O 0.054 0.198 0.207
O 0.088 0.490 0.309
O 0.837 0.253 0.361
O 0.880 0.977 0.483
O 0.123 0.256 0.512
O 0.409 0.498 0.975
O 0.481 0.523 0.915
O 0.876 0.988 0.944
O 0.271 0.961 0.164
O 0.581 0.715 0.208
O 0.591 0.007 0.318
O 0.346 0.767 0.369
O 0.375 0.497 0.453
O 0.664 0.755 0.525
O 0.520 0.205 0.945
O 0.480 0.185 0.011
O 0.474 0.796 0.056
O 0.248 0.506 0.147
O 0.524 0.209 0.203
O 0.584 0.496 0.312
O 0.347 0.249 0.363
O 0.382 0.996 0.472
O 0.665 0.255 0.517
O 0.956 0.328 0.023
O 0.911 0.435 0.997
O 0.026 0.035 0.985
Li has 3 or 4 O at 1.81–2.27 Å; Pb has 3 to 6 O at 2.01–2.36 Å; O–O contacts of 1.20–1.21 Å.
Volume 18.21 Å³/atom. Energy +0.2 meV/atom.
By those neighbours, the Li polyhedra share corners with one another and form chains; the Pb polyhedra share corners and edges with one another and form sheets; no two Xe share an anion. All the bonds between cations and anions together form isolated groups and sheets.

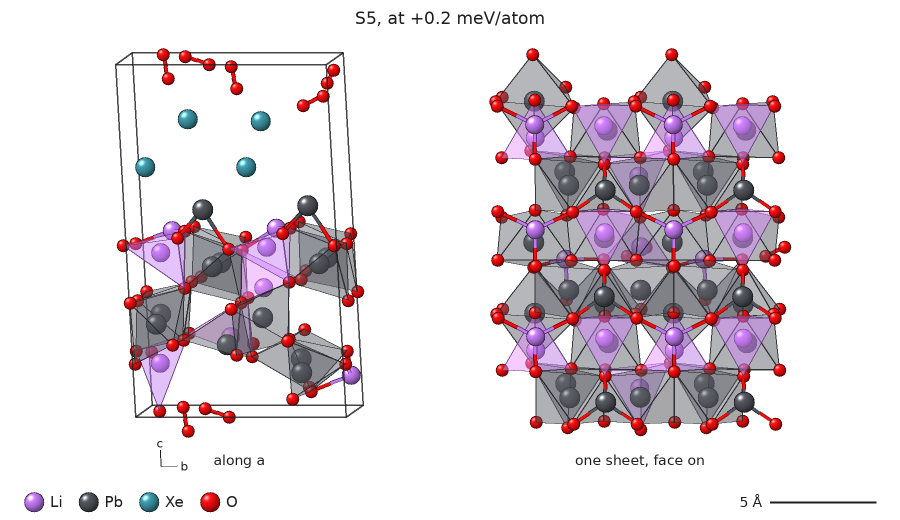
S5, at +0.2 meV/atom, seen along a (left) and as one sheet, face on (right), with its conventional cell outlined. Polyhedra are drawn round Li and Pb where four to nine neighbours enclose it.

S6, with 60 atoms in the cell that was calculated:
P1; a 6.560, b 10.053, c 17.347, α 102.3, β 99.2, γ 90.1
Li 0.030 0.601 0.338
Li 0.582 0.705 0.470
Li 0.145 0.939 0.096
Li 0.577 0.197 0.454
Li 0.717 0.366 0.191
Li 0.098 0.726 0.508
Li 0.693 0.004 0.115
Li 0.097 0.227 0.500
Pb 0.523 0.611 0.271
Pb 0.820 0.913 0.416
Pb 0.937 0.699 0.137
Pb 0.487 0.097 0.251
Pb 0.808 0.401 0.402
Pb 0.637 0.440 0.578
Pb 0.627 0.946 0.587
Pb 0.299 0.910 0.414
Pb 0.433 0.734 0.114
Pb 0.985 0.082 0.263
Pb 0.301 0.403 0.407
Pb 0.179 0.386 0.184
Xe 0.258 0.374 0.957
Xe 0.158 0.209 0.685
Xe 0.179 0.640 0.680
Xe 0.701 0.439 0.823
O 0.434 0.952 0.138
O 0.693 0.722 0.210
O 0.747 0.017 0.319
O 0.541 0.772 0.370
O 0.583 0.523 0.466
O 0.832 0.817 0.517
O 0.981 0.951 0.792
O 0.992 0.051 0.845
O 0.130 0.731 0.051
O 0.459 0.443 0.163
O 0.726 0.175 0.201
O 0.774 0.493 0.302
O 0.526 0.270 0.353
O 0.581 0.026 0.474
O 0.829 0.311 0.502
O 0.485 0.950 0.786
O 0.505 0.052 0.838
O 0.824 0.891 0.951
O 0.939 0.926 0.158
O 0.256 0.691 0.202
O 0.276 0.012 0.310
O 0.036 0.786 0.361
O 0.073 0.539 0.445
O 0.370 0.815 0.516
O 0.316 0.776 0.894
O 0.333 0.882 0.943
O 0.667 0.686 0.047
O 0.916 0.467 0.141
O 0.197 0.184 0.196
O 0.269 0.500 0.305
O 0.038 0.267 0.355
O 0.084 0.042 0.464
O 0.371 0.312 0.507
O 0.762 0.226 0.981
O 0.848 0.172 0.032
O 0.810 0.788 0.901
Li has 3 or 4 O at 1.81–2.07 Å; Pb has 3 to 6 O at 2.02–2.35 Å; O–O contacts of 1.20–1.21 Å.
Volume 18.38 Å³/atom. Energy +0.2 meV/atom.
By those neighbours, the Li polyhedra share corners with one another and form chains; the Pb polyhedra share corners and edges with one another and form sheets; no two Xe share an anion. All the bonds between cations and anions together form isolated groups and sheets.

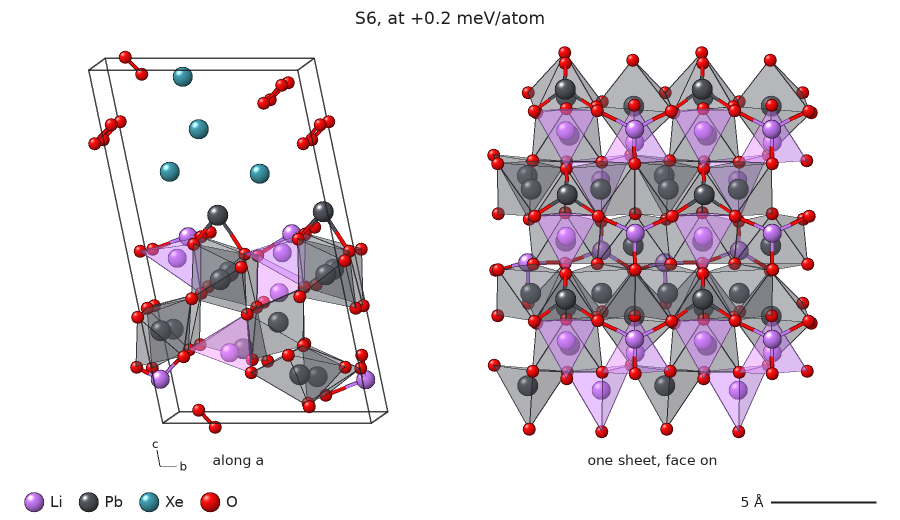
S6, at +0.2 meV/atom, seen along a (left) and as one sheet, face on (right), with its conventional cell outlined. Polyhedra are drawn round Li and Pb where four to nine neighbours enclose it.

S7, with 60 atoms in the cell that was calculated:
P1; a 6.560, b 10.050, c 16.853, α 93.0, β 98.0, γ 90.2
Li 0.397 0.660 0.509
Li 0.883 0.651 0.472
Li 0.472 0.989 0.098
Li 0.880 0.146 0.458
Li 0.035 0.390 0.192
Li 0.340 0.583 0.340
Li 0.016 0.049 0.116
Li 0.397 0.165 0.503
Pb 0.838 0.612 0.273
Pb 0.126 0.873 0.418
Pb 0.260 0.737 0.138
Pb 0.804 0.103 0.253
Pb 0.114 0.365 0.403
Pb 0.932 0.357 0.580
Pb 0.924 0.856 0.591
Pb 0.605 0.872 0.416
Pb 0.756 0.779 0.114
Pb 0.300 0.085 0.264
Pb 0.607 0.365 0.409
Pb 0.499 0.411 0.186
Xe 0.005 0.660 0.832
Xe 0.467 0.054 0.684
Xe 0.463 0.538 0.681
Xe 0.023 0.236 0.808
O 0.758 0.989 0.140
O 0.011 0.741 0.211
O 0.059 0.004 0.320
O 0.849 0.745 0.372
O 0.885 0.470 0.467
O 0.131 0.748 0.519
O 0.507 0.827 0.865
O 0.618 0.911 0.902
O 0.995 0.748 0.048
O 0.779 0.475 0.164
O 0.046 0.195 0.202
O 0.085 0.485 0.304
O 0.835 0.248 0.355
O 0.884 0.970 0.477
O 0.129 0.248 0.505
O 0.494 0.532 0.952
O 0.510 0.467 0.891
O 0.116 0.963 0.944
O 0.260 0.958 0.159
O 0.574 0.711 0.203
O 0.588 0.002 0.312
O 0.345 0.761 0.364
O 0.377 0.491 0.447
O 0.669 0.747 0.518
O 0.390 0.259 0.008
O 0.476 0.154 0.000
O 0.458 0.795 0.052
O 0.239 0.504 0.142
O 0.517 0.206 0.198
O 0.581 0.492 0.307
O 0.346 0.244 0.357
O 0.386 0.990 0.466
O 0.671 0.248 0.510
O 0.891 0.324 0.012
O 0.945 0.429 0.991
O 0.020 0.039 0.983
Li has 3 or 4 O at 1.81–2.25 Å; Pb has 3 to 6 O at 2.01–2.36 Å; O–O contacts of 1.21 Å.
Volume 18.31 Å³/atom. Energy +0.4 meV/atom.
By those neighbours, the Li polyhedra share corners with one another and form chains; the Pb polyhedra share corners and edges with one another and form sheets; no two Xe share an anion. All the bonds between cations and anions together form isolated groups and sheets.

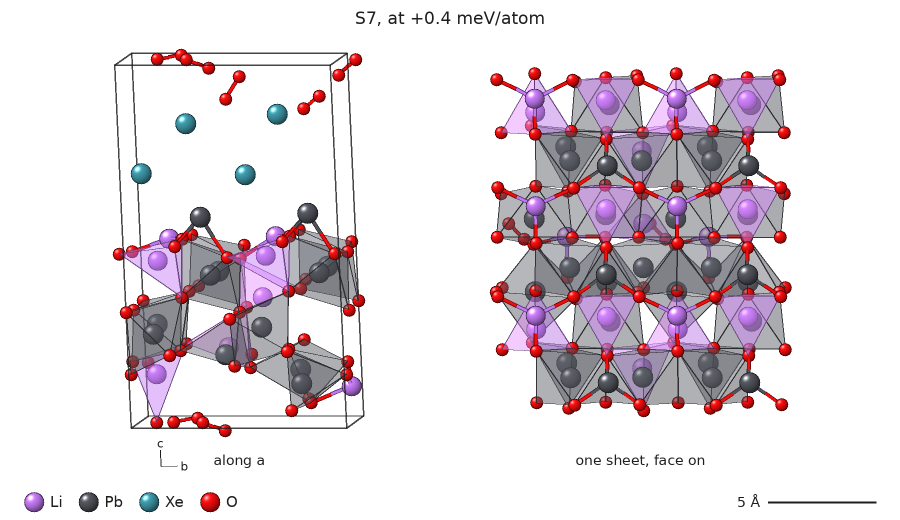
S7, at +0.4 meV/atom, seen along a (left) and as one sheet, face on (right), with its conventional cell outlined. Polyhedra are drawn round Li and Pb where four to nine neighbours enclose it.

S8, with 60 atoms in the cell that was calculated:
P1; a 6.561, b 10.062, c 17.353, α 103.1, β 98.8, γ 90.2
Li 0.023 0.607 0.341
Li 0.573 0.714 0.473
Li 0.142 0.940 0.099
Li 0.568 0.205 0.456
Li 0.712 0.369 0.192
Li 0.088 0.736 0.510
Li 0.688 0.005 0.117
Li 0.088 0.237 0.502
Pb 0.517 0.616 0.273
Pb 0.812 0.921 0.418
Pb 0.934 0.700 0.139
Pb 0.482 0.102 0.253
Pb 0.800 0.409 0.404
Pb 0.626 0.450 0.581
Pb 0.617 0.958 0.590
Pb 0.291 0.918 0.416
Pb 0.429 0.735 0.116
Pb 0.979 0.087 0.265
Pb 0.294 0.411 0.410
Pb 0.174 0.388 0.186
Xe 0.314 0.379 0.953
Xe 0.162 0.232 0.690
Xe 0.167 0.654 0.678
Xe 0.769 0.521 0.843
O 0.430 0.953 0.140
O 0.687 0.726 0.212
O 0.740 0.023 0.321
O 0.533 0.779 0.373
O 0.574 0.532 0.469
O 0.822 0.828 0.519
O 0.942 0.964 0.786
O 0.009 0.054 0.843
O 0.127 0.731 0.053
O 0.454 0.445 0.165
O 0.722 0.178 0.202
O 0.767 0.499 0.305
O 0.519 0.277 0.355
O 0.572 0.036 0.476
O 0.820 0.321 0.505
O 0.453 0.962 0.791
O 0.512 0.071 0.834
O 0.768 0.882 0.941
O 0.934 0.928 0.160
O 0.251 0.694 0.204
O 0.269 0.018 0.312
O 0.028 0.792 0.363
O 0.065 0.547 0.447
O 0.360 0.825 0.518
O 0.311 0.716 0.896
O 0.203 0.813 0.899
O 0.665 0.684 0.049
O 0.912 0.469 0.143
O 0.192 0.187 0.199
O 0.263 0.506 0.307
O 0.030 0.274 0.357
O 0.074 0.051 0.466
O 0.362 0.322 0.510
O 0.816 0.233 0.979
O 0.937 0.182 0.023
O 0.644 0.941 0.980
Li has 3 or 4 O at 1.81–2.06 Å; Pb has 3 to 6 O at 2.02–2.35 Å; O–O contacts of 1.21 Å.
Volume 18.36 Å³/atom. Energy +0.4 meV/atom.
By those neighbours, the Li polyhedra share corners with one another and form chains; the Pb polyhedra share corners and edges with one another and form sheets; no two Xe share an anion. All the bonds between cations and anions together form isolated groups and sheets.

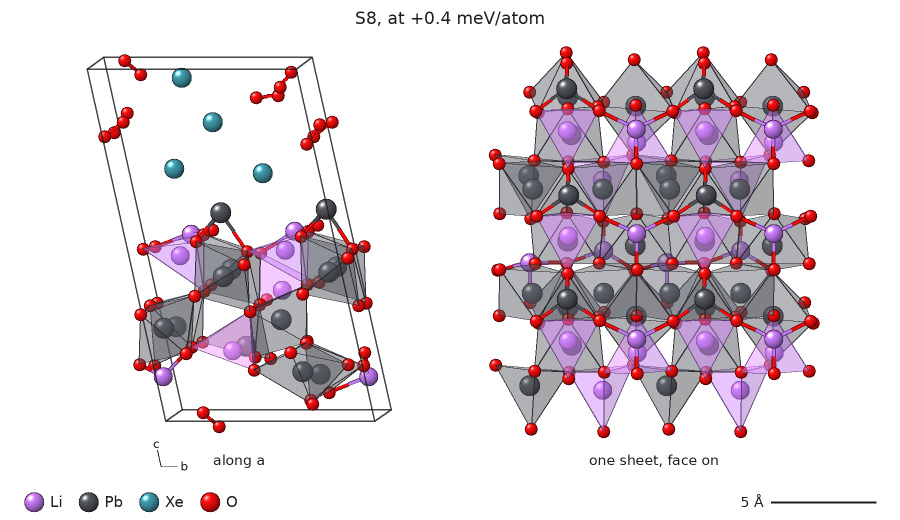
S8, at +0.4 meV/atom, seen along a (left) and as one sheet, face on (right), with its conventional cell outlined. Polyhedra are drawn round Li and Pb where four to nine neighbours enclose it.

S9, with 60 atoms in the cell that was calculated:
P1; a 6.561, b 10.048, c 16.752, α 92.3, β 95.5, γ 90.2
Li 0.950 0.589 0.336
Li 0.479 0.654 0.468
Li 0.109 0.001 0.094
Li 0.476 0.150 0.452
Li 0.663 0.399 0.188
Li 0.987 0.662 0.506
Li 0.655 0.057 0.113
Li 0.990 0.167 0.498
Pb 0.455 0.619 0.268
Pb 0.727 0.878 0.415
Pb 0.895 0.747 0.134
Pb 0.920 0.092 0.261
Pb 0.717 0.370 0.399
Pb 0.517 0.357 0.576
Pb 0.502 0.857 0.587
Pb 0.206 0.875 0.412
Pb 0.393 0.790 0.110
Pb 0.424 0.111 0.248
Pb 0.210 0.371 0.405
Pb 0.127 0.419 0.181
Xe 0.770 0.781 0.837
Xe 0.005 0.074 0.683
Xe 0.051 0.526 0.680
Xe 0.511 0.272 0.808
O 0.392 0.000 0.135
O 0.635 0.748 0.207
O 0.671 0.011 0.317
O 0.456 0.750 0.368
O 0.482 0.473 0.463
O 0.720 0.751 0.516
O 0.364 0.981 0.936
O 0.289 0.935 0.872
O 0.642 0.765 0.044
O 0.409 0.483 0.160
O 0.673 0.203 0.198
O 0.699 0.492 0.299
O 0.443 0.254 0.350
O 0.477 0.973 0.473
O 0.721 0.250 0.500
O 0.325 0.549 0.951
O 0.296 0.616 0.893
O 0.915 0.106 0.992
O 0.893 0.967 0.156
O 0.201 0.721 0.199
O 0.202 0.008 0.308
O 0.951 0.767 0.359
O 0.975 0.495 0.442
O 0.258 0.748 0.514
O 0.507 0.256 0.022
O 0.324 0.268 0.016
O 0.102 0.805 0.048
O 0.871 0.514 0.139
O 0.143 0.214 0.193
O 0.195 0.498 0.302
O 0.956 0.249 0.353
O 0.983 0.992 0.462
O 0.263 0.251 0.506
O 0.824 0.501 0.955
O 0.916 0.398 0.965
O 0.924 0.105 0.921
Li has 3 or 4 O at 1.81–2.08 Å; Pb has 3 to 6 O at 2.02–2.35 Å; O–O contacts of 1.20–1.21 Å.
Volume 18.31 Å³/atom. Energy +0.4 meV/atom.
By those neighbours, the Li polyhedra share corners with one another and form chains; the Pb polyhedra share corners and edges with one another and form sheets; no two Xe share an anion. All the bonds between cations and anions together form isolated groups and sheets.

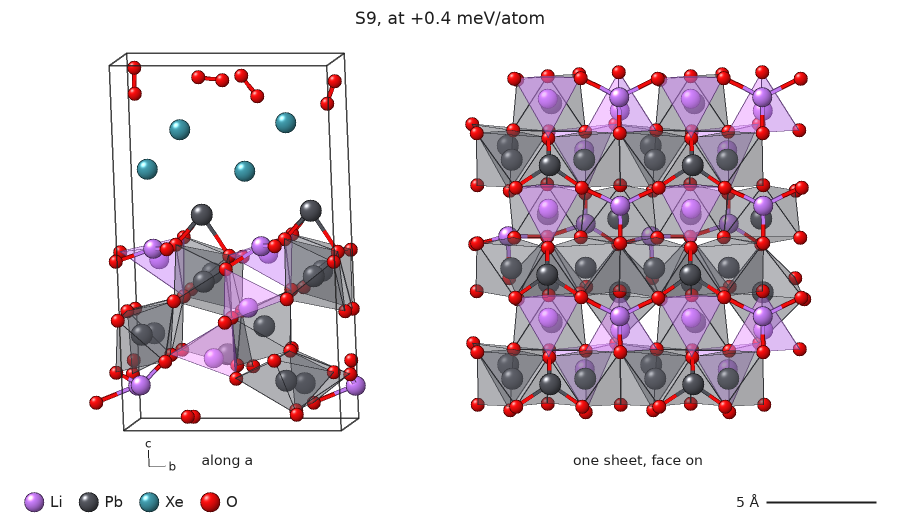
S9, at +0.4 meV/atom, seen along a (left) and as one sheet, face on (right), with its conventional cell outlined. Polyhedra are drawn round Li and Pb where four to nine neighbours enclose it.

S21, with 60 atoms in the cell that was calculated:
P1; a 6.559, b 10.053, c 16.797, α 95.2, β 93.1, γ 90.1
Li 0.198 0.669 0.340
Li 0.713 0.745 0.472
Li 0.383 0.061 0.099
Li 0.713 0.240 0.456
Li 0.218 0.757 0.510
Li 0.927 0.467 0.193
Li 0.927 0.119 0.117
Li 0.220 0.261 0.502
Pb 0.709 0.694 0.273
Pb 0.967 0.964 0.418
Pb 0.165 0.811 0.139
Pb 0.682 0.185 0.252
Pb 0.958 0.456 0.403
Pb 0.737 0.457 0.580
Pb 0.726 0.959 0.590
Pb 0.446 0.962 0.416
Pb 0.667 0.851 0.115
Pb 0.176 0.166 0.265
Pb 0.450 0.457 0.409
Pb 0.391 0.486 0.186
Xe 0.283 0.553 0.933
Xe 0.249 0.640 0.685
Xe 0.757 0.342 0.804
Xe 0.240 0.169 0.682
O 0.662 0.064 0.140
O 0.897 0.818 0.212
O 0.921 0.090 0.321
O 0.700 0.833 0.372
O 0.715 0.564 0.467
O 0.950 0.846 0.519
O 0.762 0.720 0.872
O 0.743 0.731 0.801
O 0.923 0.819 0.049
O 0.676 0.550 0.165
O 0.936 0.273 0.202
O 0.951 0.570 0.304
O 0.691 0.335 0.354
O 0.712 0.065 0.476
O 0.951 0.345 0.504
O 0.690 0.321 0.024
O 0.816 0.405 0.015
O 0.560 0.054 0.916
O 0.160 0.032 0.161
O 0.462 0.790 0.204
O 0.454 0.087 0.312
O 0.198 0.849 0.363
O 0.212 0.584 0.447
O 0.488 0.844 0.518
O 0.118 0.932 0.825
O 0.143 0.897 0.891
O 0.383 0.863 0.053
O 0.140 0.577 0.143
O 0.406 0.282 0.198
O 0.446 0.576 0.306
O 0.201 0.332 0.357
O 0.216 0.084 0.465
O 0.492 0.344 0.509
O 0.174 0.193 0.009
O 0.156 0.201 0.937
O 0.736 0.032 0.934
Li has 3 or 4 O at 1.81–2.06 Å; Pb has 3 to 6 O at 2.02–2.36 Å; O–O contacts of 1.21 Å.
Volume 18.36 Å³/atom. Energy +0.6 meV/atom.
By those neighbours, the Li polyhedra share corners with one another and form chains; the Pb polyhedra share corners and edges with one another and form sheets; no two Xe share an anion. All the bonds between cations and anions together form isolated groups and sheets.

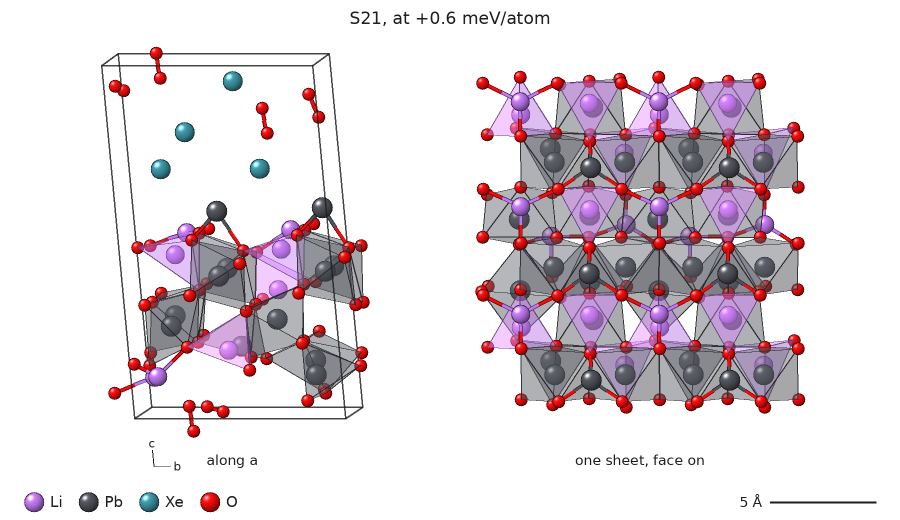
S21, at +0.6 meV/atom, seen along a (left) and as one sheet, face on (right), with its conventional cell outlined. Polyhedra are drawn round Li and Pb where four to nine neighbours enclose it.

S39, with 60 atoms in the cell that was calculated:
P1; a 6.560, b 10.039, c 17.010, α 95.8, β 90.5, γ 90.2
Li 0.205 0.653 0.335
Li 0.705 0.732 0.464
Li 0.418 0.040 0.095
Li 0.707 0.226 0.450
Li 0.206 0.744 0.501
Li 0.951 0.448 0.188
Li 0.959 0.100 0.114
Li 0.209 0.249 0.495
Pb 0.725 0.677 0.268
Pb 0.965 0.950 0.411
Pb 0.194 0.791 0.135
Pb 0.699 0.166 0.248
Pb 0.959 0.441 0.396
Pb 0.718 0.447 0.571
Pb 0.704 0.947 0.581
Pb 0.445 0.948 0.409
Pb 0.698 0.831 0.112
Pb 0.192 0.149 0.260
Pb 0.450 0.441 0.403
Pb 0.416 0.468 0.182
Xe 0.227 0.562 0.912
Xe 0.223 0.645 0.675
Xe 0.709 0.326 0.791
Xe 0.206 0.146 0.673
O 0.691 0.044 0.136
O 0.919 0.799 0.207
O 0.931 0.073 0.315
O 0.704 0.818 0.366
O 0.708 0.551 0.459
O 0.937 0.834 0.511
O 0.720 0.731 0.874
O 0.728 0.758 0.807
O 0.960 0.798 0.046
O 0.704 0.531 0.162
O 0.958 0.254 0.198
O 0.964 0.553 0.299
O 0.696 0.319 0.349
O 0.703 0.052 0.469
O 0.940 0.332 0.497
O 0.661 0.377 0.004
O 0.740 0.480 0.989
O 0.521 0.093 0.960
O 0.188 0.013 0.156
O 0.484 0.770 0.199
O 0.463 0.070 0.307
O 0.202 0.834 0.357
O 0.207 0.569 0.439
O 0.475 0.831 0.509
O 0.123 0.920 0.898
O 0.237 0.917 0.842
O 0.421 0.840 0.050
O 0.170 0.557 0.138
O 0.430 0.264 0.194
O 0.457 0.559 0.301
O 0.207 0.315 0.350
O 0.210 0.071 0.458
O 0.480 0.332 0.502
O 0.105 0.213 0.014
O 0.079 0.225 0.945
O 0.678 0.043 0.936
Li has 3 or 4 O at 1.81–2.08 Å; Pb has 3 to 6 O at 2.02–2.37 Å; O–O contacts of 1.21 Å.
Volume 18.57 Å³/atom. Energy +0.9 meV/atom.
By those neighbours, the Li polyhedra share corners with one another and form chains; the Pb polyhedra share corners and edges with one another and form sheets; no two Xe share an anion. All the bonds between cations and anions together form isolated groups and sheets.

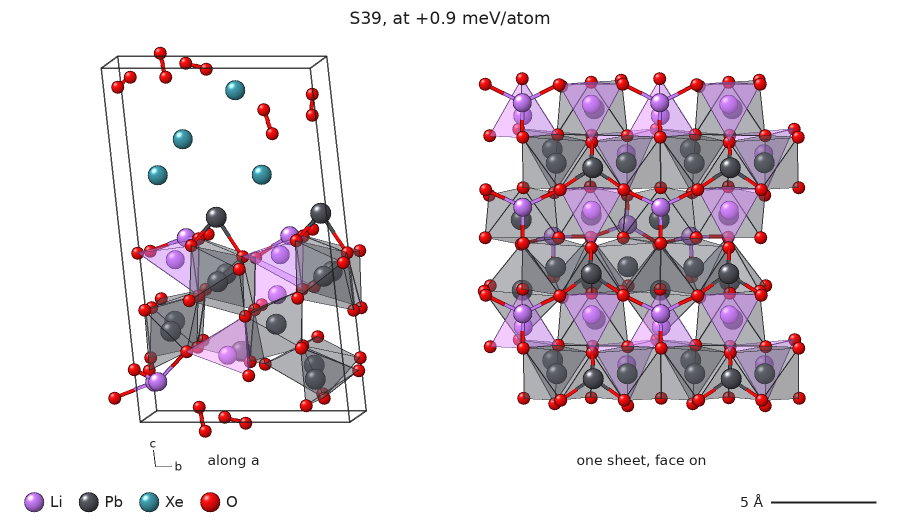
S39, at +0.9 meV/atom, seen along a (left) and as one sheet, face on (right), with its conventional cell outlined. Polyhedra are drawn round Li and Pb where four to nine neighbours enclose it.

S47, with 60 atoms in the cell that was calculated:
P1; a 6.665, b 10.315, c 16.673, α 95.4, β 94.7, γ 90.8
Li 0.936 0.421 0.661
Li 0.419 0.341 0.537
Li 0.727 0.443 0.880
Li 0.424 0.843 0.548
Li 0.665 0.634 0.779
Li 0.913 0.328 0.494
Li 0.776 0.959 0.878
Li 0.916 0.824 0.518
Pb 0.453 0.387 0.735
Pb 0.684 0.118 0.588
Pb 0.954 0.240 0.792
Pb 0.465 0.898 0.748
Pb 0.682 0.614 0.590
Pb 0.375 0.630 0.423
Pb 0.389 0.131 0.418
Pb 0.174 0.122 0.592
Pb 0.425 0.196 0.894
Pb 0.964 0.900 0.732
Pb 0.182 0.626 0.604
Pb 0.186 0.602 0.846
Xe 0.341 0.820 0.195
Xe 0.836 0.403 0.318
Xe 0.869 0.954 0.331
Xe 0.295 0.223 0.170
O 0.511 0.006 0.860
O 0.651 0.278 0.816
O 0.689 0.995 0.684
O 0.442 0.248 0.634
O 0.405 0.516 0.532
O 0.642 0.240 0.491
O 0.925 0.589 0.150
O 0.817 0.673 0.175
O 0.659 0.735 0.991
O 0.496 0.529 0.838
O 0.744 0.808 0.796
O 0.689 0.501 0.692
O 0.454 0.740 0.648
O 0.414 0.019 0.526
O 0.634 0.732 0.493
O 0.676 0.020 0.053
O 0.774 0.009 0.116
O 0.851 0.338 0.027
O 0.978 0.055 0.832
O 0.266 0.244 0.781
O 0.214 0.989 0.680
O 0.932 0.234 0.659
O 0.930 0.496 0.557
O 0.175 0.239 0.493
O 0.271 0.524 0.045
O 0.446 0.499 0.060
O 0.777 0.649 0.983
O 0.992 0.423 0.856
O 0.211 0.797 0.781
O 0.194 0.508 0.705
O 0.932 0.750 0.632
O 0.919 0.012 0.540
O 0.181 0.738 0.502
O 0.051 0.896 0.982
O 0.226 0.929 0.989
O 0.791 0.313 0.090
Li has 3 or 4 O at 1.83–2.12 Å; Pb has 3 to 6 O at 2.07–2.45 Å; O–O contacts of 1.21 Å.
Volume 18.95 Å³/atom. Energy +1.1 meV/atom.
By those neighbours, the Li polyhedra share corners with one another and form chains; the Pb polyhedra share corners and edges with one another and form sheets; no two Xe share an anion. All the bonds between cations and anions together form isolated groups and sheets.

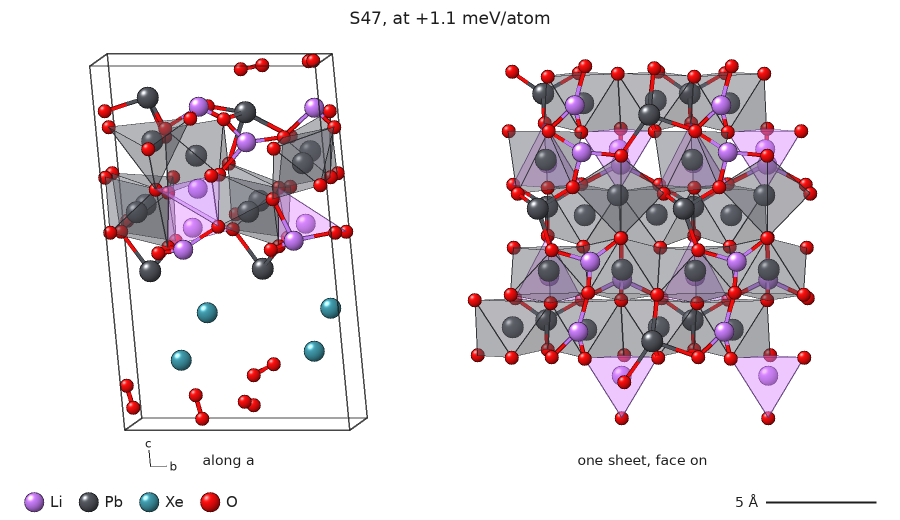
S47, at +1.1 meV/atom, seen along a (left) and as one sheet, face on (right), with its conventional cell outlined. Polyhedra are drawn round Li and Pb where four to nine neighbours enclose it.

S57, with 60 atoms in the cell that was calculated:
P1; a 6.563, b 10.034, c 16.889, α 93.2, β 95.3, γ 90.1
Li 0.597 0.343 0.492
Li 0.106 0.352 0.529
Li 0.458 0.013 0.897
Li 0.108 0.856 0.543
Li 0.419 0.613 0.807
Li 0.637 0.420 0.661
Li 0.915 0.959 0.885
Li 0.601 0.837 0.498
Pb 0.171 0.391 0.727
Pb 0.379 0.130 0.581
Pb 0.172 0.225 0.884
Pb 0.160 0.901 0.747
Pb 0.375 0.638 0.598
Pb 0.091 0.643 0.422
Pb 0.070 0.145 0.411
Pb 0.860 0.131 0.585
Pb 0.674 0.267 0.861
Pb 0.643 0.920 0.735
Pb 0.865 0.637 0.591
Pb 0.887 0.594 0.815
Xe 0.046 0.317 0.174
Xe 0.539 0.955 0.319
Xe 0.572 0.463 0.318
Xe 0.002 0.772 0.201
O 0.685 0.047 0.840
O 0.384 0.270 0.792
O 0.372 0.004 0.681
O 0.131 0.258 0.628
O 0.108 0.532 0.535
O 0.324 0.254 0.481
O 0.530 0.166 0.134
O 0.620 0.074 0.104
O 0.921 0.253 0.950
O 0.649 0.501 0.856
O 0.428 0.806 0.793
O 0.402 0.518 0.696
O 0.125 0.756 0.645
O 0.101 0.032 0.524
O 0.331 0.754 0.496
O 0.576 0.465 0.050
O 0.591 0.543 0.108
O 0.133 0.007 0.051
O 0.172 0.014 0.859
O 0.950 0.286 0.791
O 0.905 0.998 0.687
O 0.630 0.242 0.636
O 0.611 0.512 0.555
O 0.863 0.256 0.484
O 0.434 0.740 0.977
O 0.548 0.836 0.981
O 0.458 0.210 0.946
O 0.178 0.528 0.836
O 0.901 0.800 0.805
O 0.897 0.514 0.694
O 0.637 0.760 0.643
O 0.612 0.012 0.535
O 0.870 0.753 0.490
O 0.990 0.635 0.998
O 0.104 0.549 0.023
O 0.980 0.953 0.019
Li has 3 or 4 O at 1.81–2.10 Å; Pb has 3 to 6 O at 2.01–2.36 Å; O–O contacts of 1.21 Å.
Volume 18.43 Å³/atom. Energy +1.4 meV/atom.
By those neighbours, the Li polyhedra share corners with one another and form chains; the Pb polyhedra share corners and edges with one another and form sheets; no two Xe share an anion. All the bonds between cations and anions together form isolated groups and sheets.

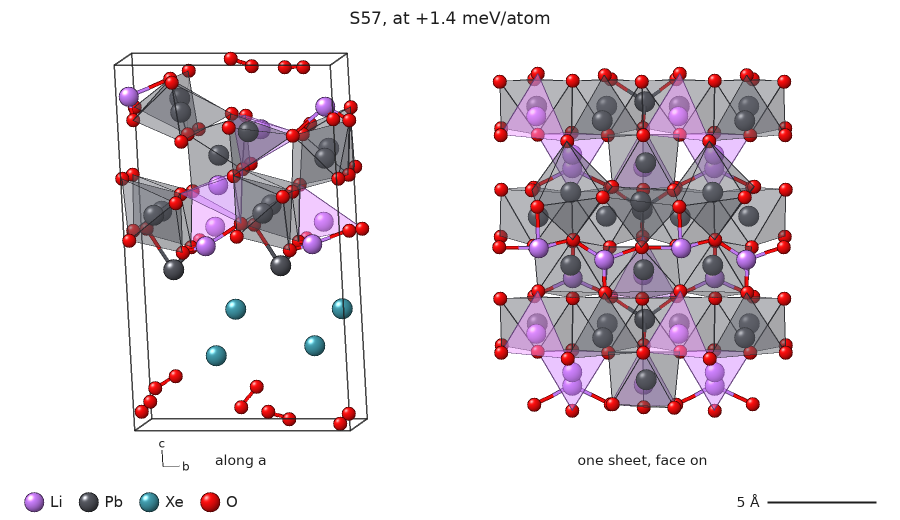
S57, at +1.4 meV/atom, seen along a (left) and as one sheet, face on (right), with its conventional cell outlined. Polyhedra are drawn round Li and Pb where four to nine neighbours enclose it.

S74, with 60 atoms in the cell that was calculated:
P1; a 6.661, b 10.314, c 16.909, α 91.7, β 94.9, γ 90.6
Li 0.932 0.426 0.662
Li 0.413 0.359 0.541
Li 0.725 0.427 0.877
Li 0.419 0.860 0.552
Li 0.655 0.629 0.777
Li 0.909 0.351 0.498
Li 0.772 0.941 0.876
Li 0.910 0.845 0.522
Pb 0.450 0.385 0.735
Pb 0.679 0.132 0.592
Pb 0.953 0.231 0.792
Pb 0.461 0.896 0.748
Pb 0.677 0.627 0.593
Pb 0.367 0.661 0.429
Pb 0.388 0.162 0.423
Pb 0.169 0.134 0.594
Pb 0.427 0.179 0.892
Pb 0.959 0.898 0.733
Pb 0.177 0.638 0.607
Pb 0.179 0.587 0.842
Xe 0.477 0.775 0.192
Xe 0.769 0.426 0.320
Xe 0.888 0.990 0.332
Xe 0.323 0.178 0.165
O 0.507 0.992 0.858
O 0.650 0.268 0.814
O 0.684 0.998 0.685
O 0.436 0.256 0.636
O 0.400 0.536 0.536
O 0.638 0.264 0.496
O 0.101 0.523 0.184
O 0.981 0.597 0.153
O 0.645 0.731 0.982
O 0.492 0.517 0.836
O 0.739 0.800 0.795
O 0.686 0.503 0.693
O 0.450 0.746 0.651
O 0.411 0.039 0.530
O 0.628 0.755 0.498
O 0.747 0.018 0.040
O 0.838 0.996 0.103
O 0.864 0.339 0.034
O 0.974 0.042 0.831
O 0.265 0.236 0.781
O 0.209 0.992 0.680
O 0.929 0.239 0.662
O 0.927 0.512 0.560
O 0.170 0.261 0.497
O 0.299 0.545 0.032
O 0.426 0.465 0.048
O 0.756 0.640 0.989
O 0.993 0.405 0.857
O 0.208 0.791 0.780
O 0.189 0.508 0.706
O 0.926 0.758 0.635
O 0.913 0.030 0.543
O 0.175 0.762 0.507
O 0.097 0.849 0.978
O 0.243 0.914 0.001
O 0.803 0.314 0.097
Li has 3 or 4 O at 1.82–2.13 Å; Pb has 3 to 6 O at 2.07–2.43 Å; O–O contacts of 1.21 Å.
Volume 19.28 Å³/atom. Energy +1.9 meV/atom.
By those neighbours, the Li polyhedra share corners with one another and form chains; the Pb polyhedra share corners and edges with one another and form sheets; no two Xe share an anion. All the bonds between cations and anions together form isolated groups and sheets.

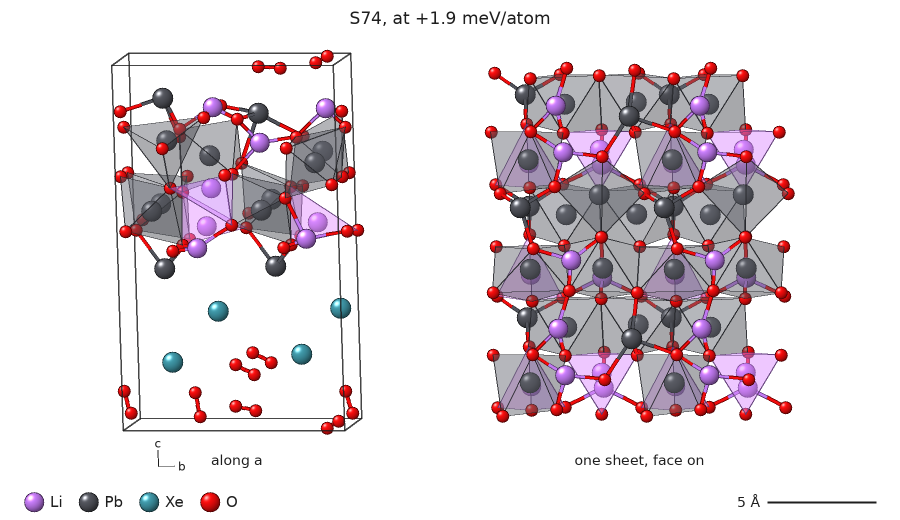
S74, at +1.9 meV/atom, seen along a (left) and as one sheet, face on (right), with its conventional cell outlined. Polyhedra are drawn round Li and Pb where four to nine neighbours enclose it.

S98, with 60 atoms in the cell that was calculated:
P1; a 6.754, b 9.864, c 17.256, α 94.0, β 91.6, γ 90.2
Li 0.923 0.507 0.714
Li 0.400 0.283 0.520
Li 0.151 0.932 0.861
Li 0.395 0.787 0.499
Li 0.667 0.554 0.806
Li 0.918 0.314 0.575
Li 0.683 0.920 0.863
Li 0.900 0.799 0.543
Pb 0.397 0.363 0.719
Pb 0.646 0.070 0.593
Pb 0.911 0.222 0.779
Pb 0.907 0.846 0.733
Pb 0.642 0.575 0.585
Pb 0.893 0.126 0.433
Pb 0.878 0.600 0.420
Pb 0.160 0.069 0.593
Pb 0.428 0.183 0.881
Pb 0.411 0.830 0.740
Pb 0.161 0.572 0.579
Pb 0.149 0.568 0.876
Xe 0.881 0.793 0.206
Xe 0.366 0.385 0.333
Xe 0.389 0.929 0.334
Xe 0.856 0.286 0.199
O 0.418 0.965 0.846
O 0.609 0.233 0.787
O 0.650 0.936 0.683
O 0.406 0.201 0.634
O 0.403 0.472 0.528
O 0.676 0.215 0.511
O 0.740 0.550 0.043
O 0.627 0.532 0.988
O 0.241 0.853 0.044
O 0.406 0.496 0.818
O 0.679 0.752 0.796
O 0.661 0.457 0.681
O 0.398 0.692 0.641
O 0.397 0.966 0.540
O 0.667 0.711 0.496
O 0.682 0.976 0.042
O 0.706 0.882 0.995
O 0.253 0.536 0.104
O 0.912 0.017 0.827
O 0.216 0.231 0.791
O 0.163 0.938 0.687
O 0.907 0.172 0.657
O 0.892 0.478 0.522
O 0.122 0.214 0.510
O 0.034 0.315 0.002
O 0.908 0.232 0.981
O 0.159 0.936 0.006
O 0.918 0.442 0.815
O 0.144 0.754 0.800
O 0.135 0.431 0.663
O 0.910 0.686 0.642
O 0.899 0.980 0.530
O 0.119 0.707 0.491
O 0.352 0.195 0.108
O 0.365 0.113 0.157
O 0.369 0.586 0.152
Li has 3 or 4 O at 1.81–2.17 Å (uncounted ones from 2.24); Pb has 3 to 6 O at 2.06–2.33 Å; O–O contacts of 1.21 Å.
Volume 19.11 Å³/atom. Energy +2.7 meV/atom.
By those neighbours, the Li polyhedra share corners with one another and form chains; the Pb polyhedra share corners and edges with one another and form sheets; no two Xe share an anion. All the bonds between cations and anions together form isolated groups and sheets.

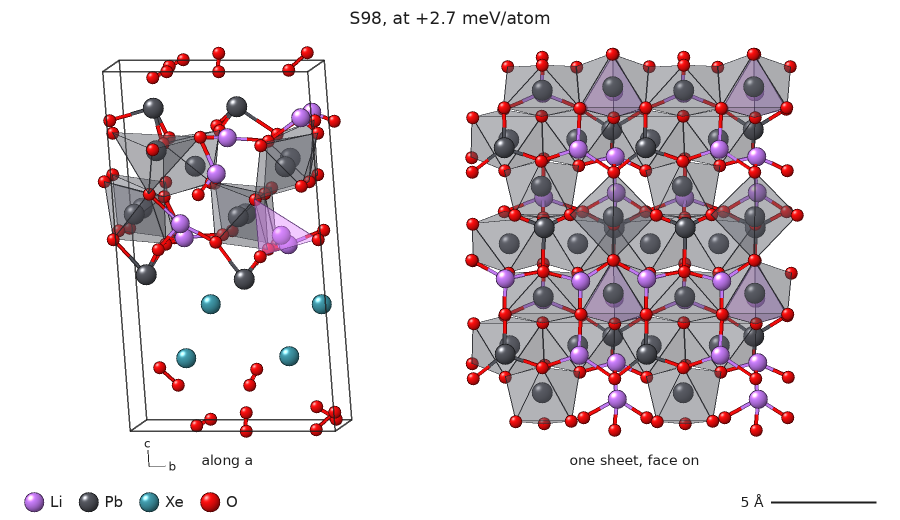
S98, at +2.7 meV/atom, seen along a (left) and as one sheet, face on (right), with its conventional cell outlined. Polyhedra are drawn round Li and Pb where four to nine neighbours enclose it.

S647, with 30 atoms in the cell that was calculated:
P1; a 5.640, b 7.708, c 15.296, α 86.4, β 82.0, γ 68.7
Li 0.072 0.506 0.049
Li 0.993 0.320 0.938
Li 0.932 0.815 0.107
Li 0.089 0.008 0.999
Pb 0.783 0.283 0.170
Pb 0.631 0.363 0.826
Pb 0.486 0.854 0.218
Pb 0.892 0.792 0.876
Pb 0.474 0.669 0.030
Pb 0.480 0.170 0.014
Xe 0.108 0.569 0.621
Xe 0.365 0.999 0.710
O 0.728 0.547 0.916
O 0.453 0.413 0.087
O 0.501 0.917 0.958
O 0.652 0.041 0.128
O 0.318 0.087 0.461
O 0.123 0.558 0.300
O 0.225 0.853 0.133
O 0.827 0.138 0.919
O 0.750 0.633 0.127
O 0.307 0.356 0.911
O 0.091 0.744 0.991
O 0.068 0.245 0.054
O 0.598 0.431 0.417
O 0.893 0.884 0.441
O 0.885 0.966 0.371
O 0.633 0.568 0.437
O 0.179 0.391 0.302
O 0.106 0.191 0.488
Li has 4 or 5 O at 1.88–2.38 Å (uncounted ones from 2.45); Pb has 3 or 6 O at 2.11–2.40 Å; O–O contacts of 1.21 Å.
Volume 20.45 Å³/atom. Energy +26.5 meV/atom.
By those neighbours, the Li polyhedra share corners and edges with one another and form chains; the Pb polyhedra share corners and edges with one another and form sheets; no two Xe share an anion. All the bonds between cations and anions together form isolated groups and sheets.

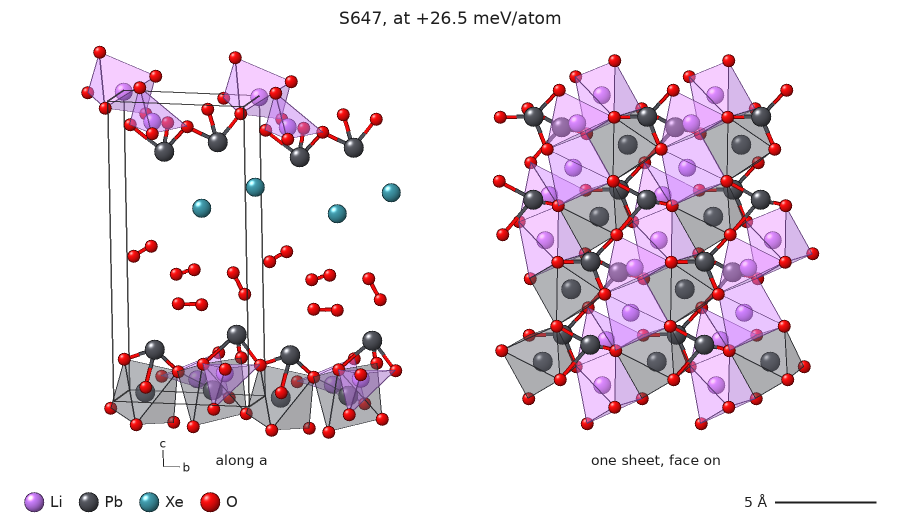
S647, at +26.5 meV/atom, seen along a (left) and as one sheet, face on (right), with its conventional cell outlined. Polyhedra are drawn round Li and Pb where four to nine neighbours enclose it.

S662, with 60 atoms in the cell that was calculated:
P1; a 5.636, b 7.712, c 30.768, α 92.3, β 91.6, γ 111.4
Li 0.105 0.497 0.976
Li 0.502 0.697 0.531
Li 0.978 0.180 0.948
Li 0.613 0.001 0.501
Li 0.606 0.495 0.476
Li 0.002 0.699 0.031
Li 0.479 0.178 0.448
Li 0.112 0.003 0.001
Pb 0.844 0.705 0.917
Pb 0.116 0.671 0.586
Pb 0.556 0.124 0.893
Pb 0.386 0.235 0.562
Pb 0.504 0.338 0.985
Pb 0.505 0.839 0.994
Pb 0.344 0.702 0.417
Pb 0.615 0.673 0.087
Pb 0.057 0.122 0.393
Pb 0.886 0.237 0.062
Pb 0.004 0.335 0.485
Pb 0.006 0.837 0.494
Xe 0.555 0.503 0.684
Xe 0.824 0.058 0.646
Xe 0.056 0.505 0.185
Xe 0.324 0.060 0.146
O 0.231 0.473 0.542
O 0.496 0.585 0.958
O 0.014 0.098 0.521
O 0.703 0.951 0.937
O 0.448 0.854 0.769
O 0.214 0.420 0.856
O 0.277 0.138 0.935
O 0.332 0.882 0.540
O 0.800 0.359 0.938
O 0.810 0.666 0.545
O 0.612 0.266 0.504
O 0.102 0.758 0.974
O 0.711 0.495 0.801
O 0.119 0.141 0.767
O 0.028 0.052 0.798
O 0.758 0.363 0.787
O 0.276 0.585 0.851
O 0.238 0.751 0.756
O 0.731 0.475 0.042
O 0.996 0.583 0.457
O 0.514 0.100 0.021
O 0.204 0.948 0.437
O 0.950 0.850 0.270
O 0.713 0.415 0.356
O 0.777 0.135 0.435
O 0.832 0.884 0.040
O 0.301 0.357 0.438
O 0.309 0.668 0.045
O 0.111 0.268 0.005
O 0.603 0.755 0.473
O 0.210 0.484 0.300
O 0.626 0.138 0.266
O 0.533 0.049 0.297
O 0.263 0.356 0.286
O 0.777 0.580 0.351
O 0.739 0.746 0.257
Li has 4 or 5 O at 1.88–2.37 Å; Pb has 3 or 6 O at 2.10–2.40 Å; O–O contacts of 1.21 Å.
Volume 20.72 Å³/atom. Energy +27.1 meV/atom.
By those neighbours, the Li polyhedra share corners and edges with one another and form chains; the Pb polyhedra share corners and edges with one another and form sheets; no two Xe share an anion. All the bonds between cations and anions together form isolated groups and sheets.

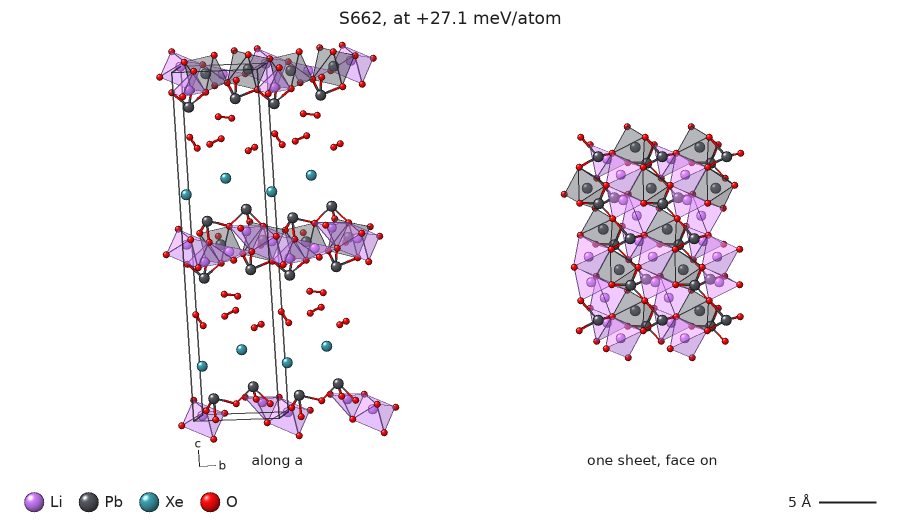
S662, at +27.1 meV/atom, seen along a (left) and as one sheet, face on (right), with its conventional cell outlined. Polyhedra are drawn round Li and Pb where four to nine neighbours enclose it.

S667, with 30 atoms in the cell that was calculated:
P1; a 5.432, b 7.992, c 15.668, α 91.7, β 91.5, γ 107.0
Li 0.919 0.985 0.997
Li 0.272 0.189 0.904
Li 0.402 0.492 0.999
Li 0.757 0.696 0.908
Pb 0.338 0.841 0.952
Pb 0.307 0.204 0.127
Pb 0.783 0.004 0.795
Pb 0.837 0.340 0.951
Pb 0.893 0.675 0.109
Pb 0.364 0.480 0.776
Xe 0.686 0.982 0.284
Xe 0.578 0.465 0.370
O 0.459 0.743 0.838
O 0.217 0.939 0.067
O 0.110 0.238 0.010
O 0.029 0.920 0.888
O 0.828 0.678 0.597
O 0.987 0.224 0.492
O 0.043 0.354 0.539
O 0.726 0.783 0.571
O 0.592 0.083 0.910
O 0.033 0.304 0.837
O 0.641 0.377 0.066
O 0.646 0.761 0.017
O 0.564 0.443 0.893
O 0.295 0.055 0.626
O 0.141 0.880 0.435
O 0.240 0.775 0.462
O 0.472 0.136 0.584
O 0.082 0.598 0.993
Li has 4 or 5 O at 1.93–2.20 Å; Pb has 3 to 6 O at 2.10–2.44 Å; O–O contacts of 1.21 Å.
Volume 21.65 Å³/atom. Energy +27.3 meV/atom.
By those neighbours, the Li polyhedra share corners and edges with one another and form chains; the Pb polyhedra share corners and edges with one another and form sheets; no two Xe share an anion. All the bonds between cations and anions together form isolated groups and sheets.

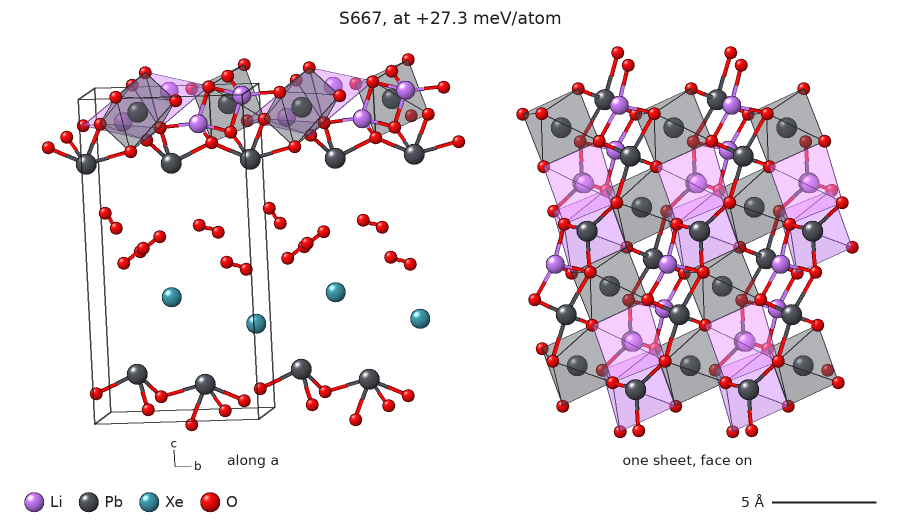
S667, at +27.3 meV/atom, seen along a (left) and as one sheet, face on (right), with its conventional cell outlined. Polyhedra are drawn round Li and Pb where four to nine neighbours enclose it.

The lowest state's formation energy from the elements is -0.898 eV per atom. It lies at +99.1 meV/atom against the lowest mixture of the competing phases that were tried. At 0 K in this potential, Li2Pb3XeO9 is unstable against decomposition into Xe, Li2PbO3, PbO2 and O2. In this potential, at 100 K Li2Pb3XeO9 is unstable, and would split into Li2PbO3, PbO2, Xe and O2 gas; at 200 and 300 K it is unstable, and would split into Li2PbO3, PbO2, O2 gas and Xe gas; at 450 K it is unstable, and would split into Li2PbO3, Pb2O3, O2 gas and Xe gas; at 600 and 750 K it is unstable, and would split into Li2PbO3, Pb3O4, O2 gas and Xe gas; at 900 K it is unstable, and would split into Li2PbO3, PbO, O2 gas and Xe gas.
